# Electron–phonon coupling and superconductivity: Lu6GeAu, polymorph F1

Lu6GeAu is treated as an alloy, with no charges.

## Electron–phonon coupling and superconductivity of Lu6GeAu in polymorph F1

Structure: F1-1 (Pmc21), 32 atoms, which stands for 87% of the polymorph's weight at 300 K; these results are for that ordering alone

Phonons scatter a metal's electrons between states at the Fermi level, and the strength λ of that scattering sets their extra mass and whether they pair. It is λ = N Σ ⟨|∂H/∂q|²⟩/ω², summed over the modes of a supercell, where N is its density of states for one spin, q is a mode's mass-weighted amplitude, and the mean is over pairs of states at the Fermi level.

The modes are sorted by frequency into groups. A group's modes are displaced together, each by A/ω with a random sign, so that the mean square change ΔH of the Hamiltonian is A² times the group's sum, apart from cross terms that average out over patterns of signs. A is set so that no atom moves by more than 0.04 Å. VASP calculates each arrangement forward and reversed. Its Hamiltonian is rebuilt among the states at rest within 2 eV of the Fermi level, from its levels and the overlaps of the smooth orbitals, and ΔH is half the difference of the two.

Gaussians stand for the Fermi surface, and their width is their standard deviation. S is the weighted sum of |ΔH|² over pairs of different states, and P their weight. Pairs that lie too close in wave vector for the supercell to tell apart have the rest of the weight, n² − P, where n is the mesh's own density of states. They take D, the variance of the states' own shifts. So the mean square is [S + (n² − P) D]/n², or S/P where P exceeds n².

The modes are those of the learned potential PET-MAD. The same runs correct their stiffness: r is DFT's restoring work on a group, −Σ F·u over the atoms' forces and displacements, over the potential's, which is A² for each mode. A group's coupling is then λ = N × mean square/(A² r), and its frequency is the potential's times √r.

### The density of states

The electron density of the primitive cell of 32 atoms was converged on a mesh of 4×3×2, in r²SCAN+rVV10:

```
ENCUT = 500
EDIFF = 3.2e-06
NBANDS = 395
ISMEAR = 0
SIGMA = 0.15
METAGGA = R2SCAN
LUSE_VDW = True
BPARAM = 11.95
CPARAM = 0.0093
ISYM = -1
```

```
       N       E                     dE             d eps       ncg     rms          rms(c)
DAV:   1    -0.116379810641E+04   -0.11638E+04   -0.20247E+01 14650   0.364E+01    0.829E+00
DAV:   2    -0.116260140402E+04    0.11967E+01   -0.64292E+00 14400   0.274E+01    0.408E+00
DAV:   3    -0.116270916585E+04   -0.10776E+00   -0.34908E+00 16320   0.920E+00    0.514E+00
DAV:   4    -0.116276899107E+04   -0.59825E-01   -0.85225E-01 13090   0.858E+00    0.423E+00
DAV:   5    -0.116281258087E+04   -0.43590E-01   -0.30160E-01 11840   0.903E+00    0.164E+00
DAV:   6    -0.116282276127E+04   -0.10180E-01   -0.21066E-01 13340   0.594E+00    0.415E-01
DAV:   7    -0.116284910032E+04   -0.26339E-01   -0.28161E-01 12890   0.328E+00    0.524E-01
DAV:   8    -0.116285666411E+04   -0.75638E-02   -0.11134E-01 12750   0.239E+00    0.328E-01
DAV:   9    -0.116286124539E+04   -0.45813E-02   -0.68425E-02 13690   0.137E+00    0.266E-01
DAV:  10    -0.116286326866E+04   -0.20233E-02   -0.18128E-02 13760   0.124E+00    0.143E-01
DAV:  11    -0.116286693585E+04   -0.36672E-02   -0.20456E-02 13340   0.784E-01    0.106E-01
DAV:  12    -0.116286808680E+04   -0.11509E-02   -0.77942E-03 12670   0.668E-01    0.102E-01
DAV:  13    -0.116286849003E+04   -0.40324E-03   -0.54247E-03 12930   0.389E-01    0.530E-02
DAV:  14    -0.116286884219E+04   -0.35216E-03   -0.30407E-03 14730   0.254E-01    0.301E-02
DAV:  15    -0.116286905330E+04   -0.21111E-03   -0.12567E-03 10480   0.182E-01    0.403E-02
DAV:  16    -0.116286912900E+04   -0.75696E-04   -0.53520E-04  8940   0.138E-01    0.325E-02
DAV:  17    -0.116286919863E+04   -0.69631E-04   -0.43291E-04 11370   0.819E-02    0.260E-02
DAV:  18    -0.116286923620E+04   -0.37573E-04   -0.36526E-05  8410   0.133E-01    0.196E-02
DAV:  19    -0.116286924089E+04   -0.46908E-05   -0.18591E-05  8430   0.107E-01    0.109E-02
DAV:  20    -0.116286924522E+04   -0.43245E-05   -0.93123E-05 10320   0.514E-02    0.727E-03
DAV:  21    -0.116286925837E+04   -0.13149E-04   -0.94399E-05  8510   0.310E-02    0.100E-02
DAV:  22    -0.116286925811E+04    0.25568E-06   -0.15438E-05  7810   0.220E-02
   1 F= -.11628693E+04 E0= -.11627102E+04  d E =-.318204E+00
 E-fermi :   3.0290
```

With that density and the kinetic-energy density held, the levels were found again on a mesh of 7×6×4, where the electrons fill them to 3.0287 eV. That mesh gives:

| Gaussians' width (eV) | States per eV, spin and cell at the Fermi level |
| --- | --- |
| 0.05 | 13.6902 |
| 0.1 | 14.1656 |
| 0.15 | 13.9841 |
| 0.2 | 13.8584 |
| 0.3 | 13.7665 |

With Gaussians of 0.1 eV, from −1 to +1 eV about the Fermi level in steps of 0.05 eV, it is:

```
11.992 12.419 12.614 12.602 12.561 12.689 13.061 13.613 14.250 14.943 15.686 16.361 16.695 16.491 15.916 15.470 15.536 15.952 16.094 15.463 14.166 12.799 11.906 11.590 11.570 11.468 11.077 10.505 10.143 10.375 11.262 12.521 13.803 14.922 15.831 16.528 17.046 17.453 17.789 18.039 18.203
```

λ and the Sommerfeld coefficient take the density of states at 0.05 eV, 0.856 per eV and atom, the narrowest width that agrees within a tenth with the 0.948 of the carriers' calculation, which interpolates the bands and smears them as at 300 K. Their difference is taken as its error, which that choice keeps under a tenth.

### The main supercell, of 32 atoms

Its vectors are 7.19, 9.16 and 12.47 Å long. The potential's phonons, in THz, are:

```
0.86 0.91 0.95 0.97 1.17 1.20 1.22 1.45 1.46 1.46 1.56 1.62 1.69 1.72 1.74 1.78
1.78 1.80 1.85 1.89 1.92 1.93 1.96 2.01 2.08 2.08 2.13 2.15 2.17 2.21 2.22 2.24
2.28 2.29 2.35 2.39 2.40 2.42 2.45 2.46 2.47 2.48 2.50 2.55 2.56 2.58 2.65 2.67
2.67 2.69 2.70 2.70 2.73 2.74 2.89 2.89 2.95 3.00 3.00 3.00 3.02 3.06 3.08 3.10
3.13 3.18 3.21 3.24 3.32 3.32 3.34 3.35 3.43 3.51 3.54 3.55 3.55 3.60 3.63 3.82
3.83 4.24 4.25 4.28 4.44 4.49 4.51 4.56 4.66 4.97 5.07 5.24 5.46
```

| Group | Modes | From (THz) | To (THz) | Geometric mean (THz) | Share on Ge | Share on Lu | Share on Au |
| --- | --- | --- | --- | --- | --- | --- | --- |
| 1 | 7 | 0.86 | 1.22 | 1.03 | 0.03 | 0.73 | 0.24 |
| 2 | 17 | 1.45 | 2.01 | 1.73 | 0.03 | 0.83 | 0.14 |
| 3 | 30 | 2.08 | 2.74 | 2.42 | 0.03 | 0.87 | 0.10 |
| 4 | 27 | 2.89 | 3.83 | 3.27 | 0.02 | 0.81 | 0.17 |
| 5 | 12 | 4.24 | 5.46 | 4.67 | 0.81 | 0.19 | 0.00 |

At rest, on a 4×3×2 mesh of 12 distinct wave vectors, VASP gave the lines below. Each batch of displaced runs had its own run at rest, so n and P can differ in their last digits from those shown.

```
       N       E                     dE             d eps       ncg     rms          rms(c)
DAV:   1    -0.116369562513E+04   -0.11637E+04   -0.19213E+01 14120   0.357E+01    0.767E+00
DAV:   2    -0.116264698911E+04    0.10486E+01   -0.64982E+00 13910   0.294E+01    0.405E+00
DAV:   3    -0.116264870927E+04   -0.17202E-02   -0.33474E+00 14350   0.141E+01    0.450E+00
DAV:   4    -0.116269612931E+04   -0.47420E-01   -0.11466E+00 13100   0.104E+01    0.415E+00
DAV:   5    -0.116276185257E+04   -0.65723E-01   -0.53052E-01 11350   0.143E+01    0.210E+00
DAV:   6    -0.116281786550E+04   -0.56013E-01   -0.61217E-01 14440   0.486E+00    0.951E-01
DAV:   7    -0.116283273835E+04   -0.14873E-01   -0.20754E-01 11960   0.534E+00    0.522E-01
DAV:   8    -0.116284163086E+04   -0.88925E-02   -0.12059E-01 13540   0.348E+00    0.326E-01
DAV:   9    -0.116285646401E+04   -0.14833E-01   -0.15332E-01 12720   0.161E+00    0.339E-01
DAV:  10    -0.116286087349E+04   -0.44095E-02   -0.53048E-02 12180   0.163E+00    0.251E-01
DAV:  11    -0.116286390614E+04   -0.30326E-02   -0.32587E-02 13870   0.122E+00    0.169E-01
DAV:  12    -0.116286604728E+04   -0.21411E-02   -0.11154E-02 13030   0.113E+00    0.834E-02
DAV:  13    -0.116286791176E+04   -0.18645E-02   -0.15785E-02 14040   0.536E-01    0.855E-02
DAV:  14    -0.116286863453E+04   -0.72278E-03   -0.75401E-03 12130   0.361E-01    0.785E-02
DAV:  15    -0.116286879162E+04   -0.15708E-03   -0.17122E-03 12110   0.265E-01    0.490E-02
DAV:  16    -0.116286896543E+04   -0.17381E-03   -0.84843E-04 12830   0.277E-01    0.351E-02
DAV:  17    -0.116286910460E+04   -0.13917E-03   -0.34940E-04 11160   0.228E-01    0.196E-02
DAV:  18    -0.116286920353E+04   -0.98931E-04   -0.98638E-04 10000   0.120E-01    0.262E-02
DAV:  19    -0.116286925288E+04   -0.49346E-04   -0.49195E-04  8470   0.892E-02    0.238E-02
DAV:  20    -0.116286928431E+04   -0.31431E-04   -0.31538E-04  9330   0.454E-02    0.353E-02
DAV:  21    -0.116286927675E+04    0.75577E-05   -0.62864E-06  5860   0.598E-02    0.375E-02
DAV:  22    -0.116286925587E+04    0.20875E-04   -0.42576E-06  5860   0.974E-02    0.422E-02
DAV:  23    -0.116286927940E+04   -0.23528E-04   -0.28902E-05  9130   0.263E-01    0.566E-02
DAV:  24    -0.116286928441E+04   -0.50056E-05   -0.41851E-05  9990   0.319E-02    0.587E-02
DAV:  25    -0.116286928628E+04   -0.18766E-05   -0.27420E-05  9780   0.134E-02
   1 F= -.11628693E+04 E0= -.11627102E+04  d E =-.318205E+00
 E-fermi :   3.0289
```

The root mean square force is 0.016 eV/Å. The levels within 0.45 eV of the Fermi level, measured from it, are:

```
(0.125, −0.333, −0.25): −0.441 −0.399 −0.307 −0.232 −0.187 −0.138 −0.095 −0.024 0.089 0.214 0.312 0.370
(0.125, −0.333, 0.25): −0.441 −0.399 −0.307 −0.232 −0.187 −0.138 −0.095 −0.024 0.089 0.214 0.312 0.370
(0.125, 0, −0.25): −0.388 −0.335 −0.330 −0.189 −0.166 −0.113 −0.113 −0.065 0.028 0.039 0.106 0.162 0.277 0.282
(0.125, 0, 0.25): −0.388 −0.335 −0.330 −0.189 −0.166 −0.113 −0.113 −0.065 0.028 0.039 0.106 0.162 0.277 0.282
(0.125, 0.333, −0.25): −0.441 −0.399 −0.307 −0.232 −0.187 −0.138 −0.095 −0.024 0.089 0.214 0.312 0.370
(0.125, 0.333, 0.25): −0.441 −0.399 −0.307 −0.232 −0.187 −0.138 −0.095 −0.024 0.089 0.214 0.312 0.370
(0.375, −0.333, −0.25): −0.418 −0.357 −0.344 −0.270 −0.182 −0.101 −0.035 0.029 0.142 0.215 0.301
(0.375, −0.333, 0.25): −0.418 −0.357 −0.344 −0.270 −0.182 −0.101 −0.035 0.029 0.142 0.215 0.301
(0.375, 0, −0.25): −0.429 −0.316 −0.307 −0.253 −0.109 −0.068 −0.061 0.010 0.138 0.227 0.247 0.273 0.343
(0.375, 0, 0.25): −0.429 −0.316 −0.307 −0.253 −0.109 −0.068 −0.061 0.010 0.138 0.227 0.247 0.273 0.343
(0.375, 0.333, −0.25): −0.418 −0.357 −0.344 −0.270 −0.182 −0.101 −0.035 0.029 0.142 0.215 0.301
(0.375, 0.333, 0.25): −0.418 −0.357 −0.344 −0.270 −0.182 −0.101 −0.035 0.029 0.142 0.215 0.301
```

With Gaussians of 0.15 eV this mesh has n = 14.1031 states per eV and spin, and its pairs of different states have the weight P = 178.3960 per eV².

As an example of the elements, these are the sizes in meV of pattern 1's ΔH among the levels nearest the Fermi level at (0.125, 0, −0.25), which lie at −0.113, −0.113, −0.065, 0.028, 0.039 and 0.106 eV:

```
Group 1
   4.56    1.25    0.92    3.70    1.01    6.43
   1.25    0.91    1.53    0.43    3.93    1.66
   0.92    1.53    4.55    6.38    4.11    2.53
   3.70    0.43    6.38    2.43    2.23    5.07
   1.01    3.93    4.11    2.23    7.52    5.65
   6.43    1.66    2.53    5.07    5.65    5.47
Group 2
   2.18    4.95    4.34    1.85    0.19    3.52
   4.95    6.46    0.76    1.18    1.29    4.15
   4.34    0.76    0.14    1.59    7.37    2.22
   1.85    1.18    1.59    3.03    2.58    1.03
   0.19    1.29    7.37    2.58    5.20    3.22
   3.52    4.15    2.22    1.03    3.22    2.63
Group 3
   5.17    2.46    1.87    3.38    7.46    4.51
   2.46    2.31    3.89    0.99    2.52    6.58
   1.87    3.89    6.36    4.51    7.73    1.90
   3.38    0.99    4.51    3.24    5.41    9.40
   7.46    2.52    7.73    5.41    0.65    8.77
   4.51    6.58    1.90    9.40    8.77    9.96
Group 4
   4.29    4.33    5.63    1.82   10.62    4.28
   4.33    4.23    3.55    3.88    2.38    4.72
   5.63    3.55    4.74    5.77    2.16    5.00
   1.82    3.88    5.77    3.54    0.58    8.10
  10.62    2.38    2.16    0.58    2.56    2.91
   4.28    4.72    5.00    8.10    2.91    2.66
Group 5
   0.43    1.66    4.43    1.59    5.37    0.30
   1.66    0.25    0.59    2.33    2.43    0.68
   4.43    0.59    3.09    0.68    3.51    1.88
   1.59    2.33    0.68    1.69    1.52    0.85
   5.37    2.43    3.51    1.52    7.04    2.16
   0.30    0.68    1.88    0.85    2.16    1.57
```

Pattern 1. VASP's last line for each group, forward and then reversed:

```
   1 F= -.11628636E+04 E0= -.11627018E+04  d E =-.323561E+00
   1 F= -.11628555E+04 E0= -.11626989E+04  d E =-.313242E+00
   1 F= -.11628565E+04 E0= -.11626965E+04  d E =-.320030E+00
   1 F= -.11628534E+04 E0= -.11626952E+04  d E =-.316407E+00
   1 F= -.11628288E+04 E0= -.11626699E+04  d E =-.317784E+00
   1 F= -.11628332E+04 E0= -.11626743E+04  d E =-.317907E+00
   1 F= -.11628165E+04 E0= -.11626569E+04  d E =-.319064E+00
   1 F= -.11628151E+04 E0= -.11626565E+04  d E =-.317155E+00
   1 F= -.11628512E+04 E0= -.11626927E+04  d E =-.317005E+00
   1 F= -.11628514E+04 E0= -.11626918E+04  d E =-.319322E+00
```

| Group | A² (meV) | DFT's work (meV) | S (meV²/eV²) | D (meV²) | Mean square (meV²) | Its λ |
| --- | --- | --- | --- | --- | --- | --- |
| 1 | 2.0095 | 24.81 | 3188.478 | 24.701 | 18.577 | 0.0824 |
| 2 | 1.5390 | 33.88 | 2052.016 | 15.784 | 11.944 | 0.0874 |
| 3 | 2.3005 | 81.10 | 4457.764 | 28.543 | 25.355 | 0.1333 |
| 4 | 3.6707 | 109.37 | 3959.307 | 21.693 | 22.142 | 0.0754 |
| 5 | 2.5046 | 37.01 | 1088.522 | 8.502 | 6.349 | 0.0283 |

Pattern 2. VASP's last line for each group, forward and then reversed:

```
   1 F= -.11628621E+04 E0= -.11627038E+04  d E =-.316540E+00
   1 F= -.11628646E+04 E0= -.11627047E+04  d E =-.319833E+00
   1 F= -.11628466E+04 E0= -.11626881E+04  d E =-.316947E+00
   1 F= -.11628481E+04 E0= -.11626885E+04  d E =-.319170E+00
   1 F= -.11628264E+04 E0= -.11626656E+04  d E =-.321540E+00
   1 F= -.11628231E+04 E0= -.11626659E+04  d E =-.314396E+00
   1 F= -.11628006E+04 E0= -.11626409E+04  d E =-.319327E+00
   1 F= -.11628005E+04 E0= -.11626419E+04  d E =-.317278E+00
   1 F= -.11628518E+04 E0= -.11626933E+04  d E =-.316966E+00
   1 F= -.11628516E+04 E0= -.11626920E+04  d E =-.319359E+00
```

| Group | A² (meV) | DFT's work (meV) | S (meV²/eV²) | D (meV²) | Mean square (meV²) | Its λ |
| --- | --- | --- | --- | --- | --- | --- |
| 1 | 1.2070 | 12.54 | 1926.058 | 11.396 | 10.858 | 0.0802 |
| 2 | 2.2413 | 48.17 | 3023.795 | 15.313 | 16.781 | 0.0843 |
| 3 | 2.7707 | 89.27 | 4796.149 | 46.339 | 28.890 | 0.1261 |
| 4 | 4.6761 | 139.79 | 4622.298 | 29.095 | 26.239 | 0.0701 |
| 5 | 2.4824 | 35.59 | 1033.675 | 8.578 | 6.081 | 0.0273 |

Pattern 3. VASP's last line for each group, forward and then reversed:

```
   1 F= -.11628587E+04 E0= -.11627016E+04  d E =-.314218E+00
   1 F= -.11628649E+04 E0= -.11627037E+04  d E =-.322416E+00
   1 F= -.11628528E+04 E0= -.11626945E+04  d E =-.316505E+00
   1 F= -.11628542E+04 E0= -.11626943E+04  d E =-.319808E+00
   1 F= -.11628480E+04 E0= -.11626894E+04  d E =-.317124E+00
   1 F= -.11628499E+04 E0= -.11626903E+04  d E =-.319240E+00
   1 F= -.11628052E+04 E0= -.11626460E+04  d E =-.318350E+00
   1 F= -.11628045E+04 E0= -.11626456E+04  d E =-.317768E+00
   1 F= -.11628577E+04 E0= -.11626982E+04  d E =-.319043E+00
   1 F= -.11628560E+04 E0= -.11626973E+04  d E =-.317330E+00
```

| Group | A² (meV) | DFT's work (meV) | S (meV²/eV²) | D (meV²) | Mean square (meV²) | Its λ |
| --- | --- | --- | --- | --- | --- | --- |
| 1 | 1.5364 | 14.61 | 2356.795 | 17.988 | 13.703 | 0.0795 |
| 2 | 1.7133 | 31.72 | 2677.688 | 12.134 | 14.713 | 0.0967 |
| 3 | 1.2230 | 42.05 | 2231.603 | 13.826 | 12.645 | 0.1251 |
| 4 | 4.4064 | 127.99 | 4669.754 | 27.224 | 26.284 | 0.0745 |
| 5 | 1.7689 | 26.66 | 749.259 | 5.690 | 4.354 | 0.0275 |

Here N = 1 × 13.6902 = 13.6902 per eV, which is kept at every width. Averaged over the patterns:

| Group | r | Frequency times √r (THz) | λ at 0.05 eV | λ at 0.1 eV | λ at 0.15 eV | λ at 0.2 eV | λ at 0.3 eV |
| --- | --- | --- | --- | --- | --- | --- | --- |
| 1 | 1.536 | 1.28 | 0.0849 | 0.0822 | 0.0807 | 0.0799 | 0.0794 |
| 2 | 1.216 | 1.91 | 0.0913 | 0.0914 | 0.0894 | 0.0890 | 0.0901 |
| 3 | 1.132 | 2.58 | 0.1417 | 0.1316 | 0.1282 | 0.1268 | 0.1253 |
| 4 | 1.096 | 3.42 | 0.0640 | 0.0708 | 0.0733 | 0.0736 | 0.0724 |
| 5 | 1.227 | 5.17 | 0.0334 | 0.0277 | 0.0277 | 0.0285 | 0.0294 |
| Sum |  |  | 0.4153 | 0.4036 | 0.3994 | 0.3978 | 0.3965 |

### The coupling and the temperature

| Gaussians' width (eV) | States per eV and atom at the Fermi level | λ in 32 atoms, at a fixed density of states |
| --- | --- | --- |
| 0.05 | 0.8556 | 0.415 |
| 0.1 | 0.8853 | 0.404 |
| 0.15 | 0.8740 | 0.399 |
| 0.2 | 0.8661 | 0.398 |
| 0.3 | 0.8604 | 0.397 |

The main supercell's patterns give 0.407, 0.388 and 0.403 at 0.15 eV, and their mean is λ = 0.399. Each group's standard deviation over the patterns, as a share of its mean, is 0.02, 0.07, 0.04, 0.04 and 0.02. Times its part of λ and over √3, these give 0.0009, 0.0037, 0.0026, 0.0016 and 0.0003, which in quadrature are the sampling error. The other errors are the average's largest change over the widths at which its mesh keeps half its density of states, and the density of states' error, given above:

| Sampling | Difference from the smaller cell, its sampling included | Gaussians' width in the average | In the density of states | In quadrature |
| --- | --- | --- | --- | --- |
| 0.005 | not tested | 0.016 | 0.043 | 0.046 |

At 47.99 K for each THz the groups' frequencies are 61, 92, 124, 164 and 248 K. Weighted by their parts of λ, their logarithmic mean is ω_log = 111 K and their root mean square is ω₂ = 130 K.

Allen and Dynes's formula is Tc = f₁ f₂ (ω_log/1.2) exp[−1.04 (1 + λ)/(λ − μ* (1 + 0.62 λ))], with f₁ = [1 + (λ/(2.46 (1 + 3.8 μ*)))^(3/2)]^(1/3) and f₂ = 1 + (ω₂/ω_log − 1) λ²/(λ² + (1.82 (1 + 6.3 μ*) ω₂/ω_log)²). It is zero where the denominator isn't positive. For μ* = 0.1 the denominator is 0.275, f₁ = 1.013 and f₂ = 1.002. In K, at λ and at the two ends of its bar:

| Coulomb repulsion μ*, a setting | At λ = 0.40 | At λ = 0.35 | At λ = 0.45 |
| --- | --- | --- | --- |
| 0 | 2.5 | 1.8 | 3.3 |
| 0.1 | 0.47 | 0.21 | 0.83 |
| 0.13 | 0.20 | 0.07 | 0.43 |
| 0.16 | 0.06 | 0.01 | 0.18 |

The electrons' heat capacity is γT, with γ = (π²k²/3) × 0.8556 per eV and atom × (1 + λ) = 2.822 mJ/K² for a mole of atoms.

The density's relative error, 0.108, moves both factors, and λ's other errors come to 0.017, so γ's bar is 2.017 × √(0.017² + [0.108 × (1 + 2λ)]²) = 0.392 mJ/K².

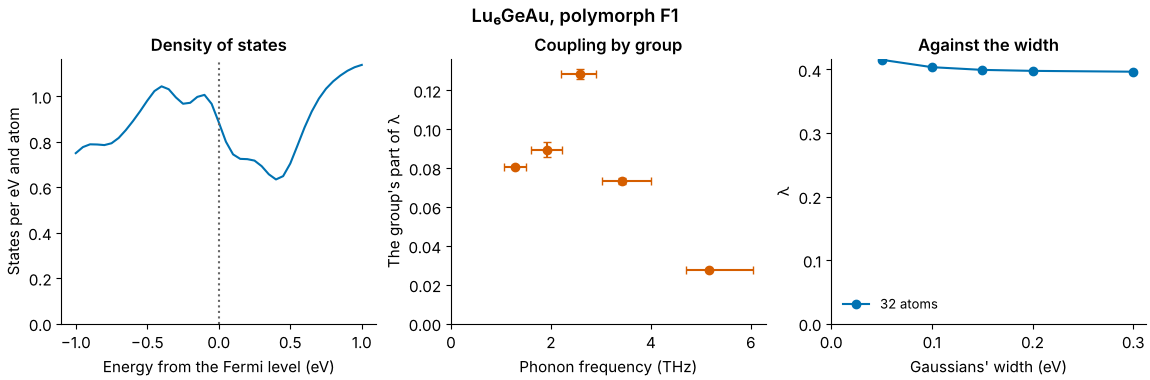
The density of states of both spins, with Gaussians of 0.1 eV (left). Each group of phonons' part of the coupling λ in the main supercell, with its range of frequencies and its sampling error (middle). The whole of λ against the width of the Gaussians that stand for the Fermi surface, at a fixed density of states (right).

### Limits

The supercell is the primitive cell, so only the phonons at Γ are sampled, and no acoustic ones. No bar covers that, and it may be the largest error.

A supercell of 64 atoms was begun, but no pattern of it ended, so λ's change with the cell's size is untested.

The Coulomb repulsion μ* wasn't calculated, so the temperature is given for several settings, and always with the same mean phonon.

Every mode takes its group's mean correction to the stiffness, though the coupling itself softens the modes that couple most. Using the mean therefore tends to underestimate λ, which no bar covers.

The theory is isotropic and harmonic. Spin polarisation, spin fluctuations and spin–orbit coupling are left out, and no bar covers those or the functional's error.

Relaxed in PET-MAD the atoms moved by up to 0.26 Å, so its curvatures were taken at DFT's positions.

### Wall time and hardware

Phonons by finite displacements in PET-MAD, supercells of 64 and 32 atoms: 74 s of wall time on 16 virtual x86-64 CPUs (AMD EPYC), loading included
VASP, r²SCAN+rVV10, 32 atoms on 84 wave vectors: 3385 s of wall time on 60 virtual x86-64 CPUs
VASP, r²SCAN+rVV10, displaced supercell of 32 atoms on 12 wave vectors: a median of 659 s of wall time each over 30 runs, on 60 virtual x86-64 CPUs
